# Isotope shifts of the vibrations: AgB3PbF12, polymorph S1

The nominal charges in AgB3PbF12 are Ag +1, B +3, Pb +2 and F -1.

The modes are from r²SCAN+rVV10, in our DFT code.

Changing an isotope changes the masses and leaves the force constants alone, so the shifts show which atoms each line belongs to. The dynamical matrix was built again from the force constants that were calculated for the vibrations at Γ, with each of the elements below in turn given another mass, and modes were paired by the overlap of their eigenvectors. A star marks a pair whose squared overlap is under 0.7, where the new mass mixes neighbouring modes and the shift means little. The masses are physical constants.

| Element | Usual mass (amu) | Substituted mass (amu) |
| --- | --- | --- |
| B | 10.810 | 10.013 |
| Ag | 107.868 | 108.905 |

| cm⁻¹ | Symmetry | B's share (%), and shift with ¹⁰B (cm⁻¹) | Ag's share (%), and shift with ¹⁰⁹Ag (cm⁻¹) |
| --- | --- | --- | --- |
| 16.1 | A | 1, 0.00 | 57, -0.04 |
| 33.0 | B | 4, 0.05 | 39, -0.06 |
| 43.1 | A | 2, 0.03 | 40, -0.08 |
| 45.3 | B | 1, 0.02 | 4, -0.01 |
| 50.4 | A | 2, 0.04 | 32, -0.08 |
| 52.9 | B | 2, 0.05 | 38, -0.10 |
| 54.2 | A | 5, 0.09 | 13, -0.03 |
| 59.5 | B | 2, 0.05 | 36, -0.10 |
| 64.0 | A | 0, 0.01 | 42, -0.13 |
| 68.4 | A | 3, 0.07 | 6, -0.02 |
| 68.7 | B | 3, 0.07 | 14, -0.04 |
| 74.5 | B | 2, 0.04 | 5, -0.02 |
| 75.5 | A | 3, 0.09 | 9, -0.03 |
| 82.6 | B | 5, 0.15 | 8, -0.03 |
| 83.5 | B | 7, 0.21 | 1, -0.01 |
| 84.4 | A | 5, 0.15 | 16, -0.06 |
| 91.9 | A | 5, 0.17 | 4, -0.02 |
| 93.4 | B | 2, 0.08 | 5, -0.02 |
| 95.0 | A | 4, 0.16 | 1, -0.01 |
| 96.6 | B | 4, 0.15 | 3, -0.01 |
| 99.8 | A | 4, 0.16 | 6, -0.03 |
| 101.8 | A | 4, 0.16 | 4, -0.02 |
| 103.3 | B | 2, 0.08 | 9, -0.04 |
| 104.3 | A | 5, 0.21 | 3, -0.02 |
| 110.4 | B | 4, 0.17 | 8, -0.05 |
| 111.6 | A | 5, 0.19 | 0, 0.00 |
| 112.2 | B | 5, 0.20 | 10, -0.05 |
| 113.6 | A | 6, 0.24 | 0, 0.00 |
| 116.9 | B | 5, 0.23 | 5, -0.03 |
| 119.1 | A | 6, 0.25 | 2, -0.01 |
| 119.2 | B | 7, 0.31 | 9, -0.05 |
| 130.5 | B | 8, 0.37 | 11, -0.07 |
| 134.7 | B | 5, 0.24 | 1, 0.00 |
| 136.5 | A | 9, 0.45 | 6, -0.04 |
| 142.0 | A | 5, 0.26 | 4, -0.03 |
| 148.1 | A | 4, 0.20 | 2, -0.01 |
| 148.3 | B | 4, 0.22 | 6, -0.04 |
| 153.8 | B | 5, 0.28 | 8, -0.06 |
| 156.0 | A | 6, 0.34 | 11, -0.08 |
| 161.8 | B | 5, 0.29 | 10, -0.08 |
| 166.2 | A | 9, 0.53 | 4, -0.03 |
| 169.8 | B | 5, 0.33 | 10, -0.08 |
| 172.3 | A | 3, 0.18 | 11, -0.09 |
| 175.9 | A | 3, 0.18 | 7, -0.05 |
| 197.4 | B | 5, 0.38 | 21, -0.20 |
| 340.3 | A | 0, 0.01 | 0, 0.00 |
| 342.8 | B | 0, 0.01 | 0, 0.00 |
| 345.0 | A | 0, 0.02 | 0, 0.00 |
| 346.3 | B | 0, 0.01 | 0, 0.00 |
| 347.8 | A | 0, 0.04 | 0, 0.00 |
| 350.3 | B | 0, 0.02 | 0, 0.00 |
| 355.9 | A | 0, 0.03 | 0, 0.00 |
| 360.8 | B | 0, 0.01 | 0, 0.00 |
| 363.5 | A | 0, 0.05 | 0, 0.00 |
| 363.8 | B | 0, 0.02 | 0, -0.01 |
| 367.6 | A | 0, 0.04 | 0, 0.00 |
| 373.5 | B | 0, 0.04 | 0, 0.00 |
| 507.4 | A | 7, 1.34 | 0, 0.00 |
| 508.4 | A | 7, 1.39 | 0, 0.00 |
| 510.1 | B | 8, 1.41 | 0, 0.00 |
| 511.7 | A | 8, 1.50 | 0, 0.00 |
| 511.8 | B | 8, 1.52 | 0, 0.00 |
| 512.3 | A | 8, 1.57 | 0, 0.00 |
| 513.8 | B | 7, 1.37 | 0, 0.00 |
| 516.5 | B | 8, 1.48 | 0, 0.00 |
| 518.1 | A | 8, 1.54 | 0, 0.00 |
| 518.4 | B | 8, 1.52 | 0, 0.00 |
| 518.6 | A | 7, 1.37 | 0, 0.00 |
| 522.6 | B | 8, 1.58 | 0, 0.00 |
| 523.8 | A | 8, 1.49 | 0, 0.00 |
| 523.8 | B | 7, 1.38 | 0, 0.00 |
| 526.6 | A | 7, 1.34 | 0, 0.00 |
| 528.4 | B | 7, 1.33 | 0, 0.00 |
| 529.2 | A | 7, 1.40 | 0, 0.00 |
| 531.8 | B | 8, 1.66 | 0, 0.00 |
| 773.0 | A | 1, 0.17 | 0, 0.00 |
| 773.7 | B | 1, 0.18 | 0, 0.00 |
| 774.5 | A | 1, 0.23 | 0, 0.00 |
| 775.0 | B | 1, 0.18 | 0, 0.00 |
| 778.1 | B | 1, 0.19 | 0, 0.00 |
| 781.9 | A | 0, 0.11 | 0, 0.00 |
| 975.6 | A | 81, 31.06 | 0, 0.00 |
| 976.3 | B | 81, 31.00 | 0, 0.00 |
| 978.6 | A | 81, 31.22 | 0, 0.00 |
| 981.1 | B | 81, 31.15 | 0, 0.00 |
| 995.3 | B | 81, 31.61 | 0, 0.00 |
| 1019.2 | A | 80, 32.18 | 0, 0.00 |
| 1036.4 | B | 80, 32.63 | 0, 0.00 |
| 1041.3 | A | 81, 33.06 | 0, 0.00 |
| 1043.2 | B | 80, 32.88 | 0, 0.00 |
| 1051.6 | A | 80, 33.17 | 0, 0.00 |
| 1057.2 | B | 81, 33.44 | 0, 0.00 |
| 1060.4 | B | 80, 33.45 | 0, 0.00 |
| 1064.1 | A | 80, 33.51 | 0, 0.00 |
| 1077.7 | A | 81, 34.18 | 0, 0.00 |
| 1082.0 | A | 81, 34.34 | 0, 0.00 |
| 1084.2 | B | 81, 34.58 | 0, 0.00 |
| 1100.2 | A | 80, 34.42 | 0, 0.00 |
| 1127.5 | B | 78, 34.64 | 0, 0.00 |

For a small change of mass, or a mode that the element dominates, and unless the mode mixes with a near one of its own symmetry, a shift is close to ω[√(1 − s(1 − m/m′)) − 1], where m and m′ are the two masses and s is the element's share of the kinetic energy. That is exact for a diatomic molecule, and for any mode to first order in the change of mass. For the mode at 1127 cm⁻¹ (B) with ¹⁰B that is 1127.5 × [√(1 − 0.782 × -0.0796) − 1] = 34.57 cm⁻¹, against 34.64 from the whole matrix. The shifts are harmonic, and leave out the change of volume and the disorder of a mixture of isotopes.

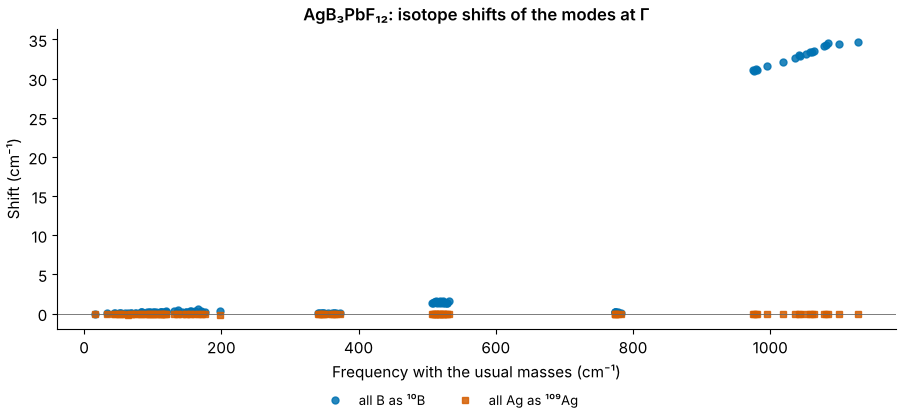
How far each real mode at Γ of polymorph S1 of AgB3PbF12 moves when all atoms of one element are given another isotope's mass.
